# Photoelasticity: Na5Zn3CuSi3Se3Cl18, polymorph F1

The nominal charges in Na5Zn3CuSi3Se3Cl18 are Na +1, Zn +2, Cu +1, Si +4, Se -2 and Cl -1.

The state of this polymorph that was run is F1-1.

The modes are from r²SCAN+rVV10, and the response to a field from r²SCAN, in our DFT code.

A strain changes the refractive indices. The photoelastic tensor p is the slope of the inverse of ε∞ against the strain.

The relaxed cell was strained in each of the six ways, in both senses, with the atoms held at their fractional places. The stress in GPa, positive in tension, and the forces in eV/Å are from r²SCAN+rVV10 on a mesh of 4×3×2 k-points. ε∞ is from r²SCAN on a mesh of 3×2×2. Shears are engineering strains, and tensors are listed as xx, yy, zz, yz, xz and xy. Our DFT code returned:

```
strain xx +1%
stress 0.8289 0.2084 0.3024 0.0069 0.0120 0.0674
ε∞ 2.874289 2.889670 2.868741 -0.010865 0.019541 -0.064914
Na1 -0.00804 0.00159 -0.01251
Na2 0.00481 0.00051 -0.00578
Na3 0.00454 -0.00392 -0.00567
Na4 -0.00792 0.00563 0.00615
Na5 -0.01715 0.00488 0.01109
Si1 -0.03033 -0.10700 0.15133
Si2 -0.00629 0.07615 0.14238
Si3 0.13688 0.11213 -0.07454
Cl1 0.00766 0.00230 0.02640
Cl2 -0.01796 0.01022 0.03022
Cl3 -0.18847 0.05489 -0.10507
Cl4 0.22578 0.05438 -0.08744
Cl5 -0.29114 -0.09056 0.04690
Cl6 0.04671 -0.01559 -0.04192
Cl7 0.11125 -0.02920 0.07152
Cl8 -0.00881 0.01759 0.00093
Cl9 -0.07669 -0.04070 -0.02230
Cl10 0.06302 0.00096 -0.05289
Cl11 0.00242 -0.04896 -0.00906
Cl12 0.08282 0.05913 0.00684
Cl13 -0.01771 0.01477 0.04620
Cl14 -0.00347 0.03245 0.00529
Cl15 -0.01178 -0.00042 -0.01602
Cl16 0.09543 -0.00922 -0.01786
Cl17 -0.17977 -0.07817 -0.08286
Cl18 0.17557 -0.01571 -0.09973
Cu1 -0.06215 0.00387 -0.00037
Zn1 0.02567 0.01169 0.05906
Zn2 -0.06422 -0.00729 0.00085
Zn3 -0.02085 -0.01763 -0.00825
Se1 0.10289 -0.00718 0.01186
Se2 -0.08242 0.00066 0.00168
Se3 0.00969 0.00776 0.02354

strain xx -1%
stress -0.8853 -0.2207 -0.3205 -0.0081 -0.0127 -0.0762
ε∞ 2.885974 2.914517 2.894003 -0.009712 0.019333 -0.064555
Na1 0.00951 -0.00114 0.01308
Na2 -0.00525 -0.00100 0.00630
Na3 -0.00503 0.00371 0.00574
Na4 0.00886 -0.00546 -0.00540
Na5 0.01950 -0.00589 -0.01181
Si1 0.03694 0.11592 -0.16848
Si2 0.00887 -0.08424 -0.15712
Si3 -0.15537 -0.12411 0.08285
Cl1 -0.00716 -0.00308 -0.02446
Cl2 0.01879 -0.01040 -0.02916
Cl3 0.19652 -0.05804 0.11180
Cl4 -0.24118 -0.05914 0.09533
Cl5 0.31302 0.09854 -0.05103
Cl6 -0.04718 0.01547 0.04312
Cl7 -0.11451 0.03186 -0.07604
Cl8 0.00704 -0.01761 -0.00016
Cl9 0.08210 0.04542 0.02464
Cl10 -0.06491 -0.00211 0.05575
Cl11 0.00021 0.04891 0.00890
Cl12 -0.08803 -0.06410 -0.00786
Cl13 0.01695 -0.01569 -0.04874
Cl14 0.00333 -0.03194 -0.00561
Cl15 0.01095 -0.00120 0.01646
Cl16 -0.11226 0.01069 0.01572
Cl17 0.18770 0.08455 0.08784
Cl18 -0.18706 0.01764 0.10830
Cu1 0.07392 -0.00605 0.00259
Zn1 -0.02874 -0.01513 -0.06551
Zn2 0.07899 0.00727 -0.00100
Zn3 0.02372 0.02290 0.00950
Se1 -0.11530 0.01058 -0.01255
Se2 0.08617 -0.00089 -0.00120
Se3 -0.01111 -0.00629 -0.02179

strain yy +1%
stress 0.2105 0.8571 0.2047 0.0115 0.0113 -0.0635
ε∞ 2.869515 2.897359 2.869918 -0.010463 0.019746 -0.065444
Na1 -0.00156 -0.00094 -0.00415
Na2 -0.00655 0.02302 -0.00578
Na3 0.01330 -0.00685 -0.00166
Na4 -0.00251 -0.00334 0.00929
Na5 0.01276 -0.02601 0.00447
Si1 0.00279 0.14597 -0.06485
Si2 0.05515 -0.11796 -0.06912
Si3 0.00558 -0.15717 0.03002
Cl1 0.02183 -0.08229 0.07564
Cl2 -0.00732 0.08087 0.06483
Cl3 -0.02943 0.03919 -0.02775
Cl4 0.03817 0.03041 -0.01977
Cl5 -0.05874 -0.04032 0.01054
Cl6 0.02865 -0.05860 -0.04724
Cl7 0.02781 -0.03777 0.02755
Cl8 -0.02616 0.13149 0.01066
Cl9 -0.01200 -0.04788 -0.01108
Cl10 0.01037 -0.01139 -0.01429
Cl11 0.03645 -0.12701 -0.00858
Cl12 0.05591 0.06137 0.00418
Cl13 -0.01686 0.03653 -0.00507
Cl14 -0.04321 0.16084 -0.00920
Cl15 -0.00686 -0.01912 -0.03328
Cl16 -0.00446 -0.00899 0.01498
Cl17 -0.04637 -0.07449 -0.03878
Cl18 0.00848 -0.02561 -0.01424
Cu1 -0.01138 -0.00584 -0.01215
Zn1 0.02320 -0.06420 -0.00845
Zn2 0.06267 -0.08046 0.03321
Zn3 -0.07508 0.03605 -0.00599
Se1 0.00818 0.28123 -0.00338
Se2 -0.01977 -0.28881 0.04502
Se3 -0.04304 0.25810 0.07439

strain yy -1%
stress -0.2185 -0.9307 -0.2136 -0.0132 -0.0112 0.0749
ε∞ 2.890541 2.907134 2.892782 -0.010119 0.019124 -0.064098
Na1 0.00208 0.00190 0.00406
Na2 0.00858 -0.02711 0.00606
Na3 -0.01462 0.00679 0.00119
Na4 0.00249 0.00392 -0.00972
Na5 -0.01475 0.02818 -0.00538
Si1 -0.00330 -0.17177 0.06924
Si2 -0.06002 0.13834 0.07576
Si3 -0.00504 0.18453 -0.03210
Cl1 -0.02274 0.08351 -0.07665
Cl2 0.00699 -0.08391 -0.06663
Cl3 0.02813 -0.03923 0.02745
Cl4 -0.03848 -0.03012 0.02014
Cl5 0.05838 0.03865 -0.01039
Cl6 -0.02905 0.05960 0.04938
Cl7 -0.02776 0.03954 -0.02856
Cl8 0.02880 -0.14565 -0.01099
Cl9 0.01159 0.05237 0.01256
Cl10 -0.01100 0.01183 0.01420
Cl11 -0.04080 0.13678 0.00823
Cl12 -0.06013 -0.06244 -0.00445
Cl13 0.01905 -0.03973 0.00611
Cl14 0.04974 -0.17233 0.01180
Cl15 0.00727 0.01599 0.03499
Cl16 0.00317 0.00957 -0.01839
Cl17 0.04634 0.07650 0.03960
Cl18 -0.00860 0.02669 0.01462
Cu1 0.00966 0.00534 0.01445
Zn1 -0.02639 0.07622 0.00844
Zn2 -0.06866 0.09260 -0.03700
Zn3 0.08428 -0.04221 0.00761
Se1 -0.00568 -0.31108 0.00419
Se2 0.02152 0.31837 -0.05035
Se3 0.04894 -0.28163 -0.07949

strain zz +1%
stress 0.3033 0.2031 0.7934 0.0127 0.0054 -0.0265
ε∞ 2.867585 2.890002 2.876217 -0.011058 0.018741 -0.065245
Na1 0.00769 0.00608 -0.00587
Na2 0.00670 -0.01576 -0.02213
Na3 -0.00250 0.00482 -0.02075
Na4 -0.00142 -0.00137 0.00194
Na5 -0.00317 -0.00589 0.00734
Si1 0.03090 -0.10715 -0.05538
Si2 -0.03973 0.10141 -0.08075
Si3 -0.12117 0.11805 0.03827
Cl1 0.03451 -0.09929 0.22982
Cl2 -0.01663 0.09641 0.21911
Cl3 -0.09222 0.02679 -0.09606
Cl4 0.06511 0.01330 -0.05963
Cl5 -0.02440 -0.00152 0.00630
Cl6 0.06011 -0.09674 -0.18674
Cl7 0.09652 -0.03570 0.15040
Cl8 -0.02076 0.01471 0.00599
Cl9 -0.03377 -0.00282 -0.03717
Cl10 0.05568 -0.00433 -0.07642
Cl11 0.00960 -0.00719 -0.02515
Cl12 0.01095 0.00177 0.00205
Cl13 -0.04491 0.00169 0.10789
Cl14 -0.00212 0.02929 -0.00790
Cl15 -0.02888 -0.04001 -0.05337
Cl16 -0.02474 0.01092 -0.07536
Cl17 -0.06007 -0.02637 -0.07039
Cl18 0.07787 -0.00447 -0.10389
Cu1 0.05596 -0.01750 -0.00679
Zn1 -0.02198 0.03665 -0.00817
Zn2 0.03976 0.03280 -0.00282
Zn3 0.07347 0.00955 -0.02019
Se1 -0.03021 -0.02077 0.08616
Se2 -0.06930 -0.01223 0.01461
Se3 0.01313 -0.00517 0.14504

strain zz -1%
stress -0.3197 -0.2154 -0.8484 -0.0131 -0.0026 0.0282
ε∞ 2.892541 2.914157 2.886626 -0.009497 0.020176 -0.064273
Na1 -0.00837 -0.00581 0.00520
Na2 -0.00677 0.01648 0.02387
Na3 0.00139 -0.00574 0.02272
Na4 0.00224 0.00180 -0.00025
Na5 0.00353 0.00543 -0.00855
Si1 -0.03384 0.11789 0.06379
Si2 0.04496 -0.11378 0.08897
Si3 0.13313 -0.12800 -0.04161
Cl1 -0.03770 0.10925 -0.24148
Cl2 0.01699 -0.10595 -0.23316
Cl3 0.09449 -0.02700 0.09709
Cl4 -0.06597 -0.01314 0.06051
Cl5 0.02220 0.00012 -0.00559
Cl6 -0.06324 0.10394 0.19683
Cl7 -0.10232 0.03857 -0.15852
Cl8 0.02173 -0.01363 -0.00679
Cl9 0.03418 0.00235 0.03966
Cl10 -0.06103 0.00355 0.08076
Cl11 -0.00985 0.00483 0.02640
Cl12 -0.01215 -0.00169 -0.00239
Cl13 0.05038 -0.00138 -0.11612
Cl14 0.00328 -0.02803 0.00952
Cl15 0.03144 0.04228 0.05631
Cl16 0.02792 -0.01161 0.08005
Cl17 0.06095 0.02657 0.07140
Cl18 -0.08216 0.00475 0.10753
Cu1 -0.06686 0.01897 0.00943
Zn1 0.02769 -0.04252 0.01176
Zn2 -0.04536 -0.03737 0.00326
Zn3 -0.08040 -0.00809 0.02433
Se1 0.03565 0.02404 -0.09377
Se2 0.07768 0.01094 -0.01789
Se3 -0.01382 0.01196 -0.15328

strain yz +2%
stress 0.0113 0.0155 0.0144 0.4823 -0.0588 0.0324
ε∞ 2.879673 2.902680 2.879694 -0.001215 0.018072 -0.064210
Na1 -0.01377 -0.00241 0.03082
Na2 0.01058 -0.00133 -0.03799
Na3 -0.00828 0.00207 -0.00127
Na4 -0.00055 0.02239 -0.01083
Na5 0.01265 0.01085 -0.00760
Si1 -0.01388 -0.14332 -0.24408
Si2 0.13539 -0.16070 0.24292
Si3 -0.02985 0.07034 0.22259
Cl1 -0.05572 0.18274 -0.25457
Cl2 -0.02032 0.15979 0.22498
Cl3 0.09617 -0.07687 0.07442
Cl4 -0.05582 -0.04341 0.03694
Cl5 0.03719 0.02156 -0.01305
Cl6 0.08000 -0.13071 -0.19714
Cl7 -0.07479 0.07247 -0.08529
Cl8 -0.00549 0.01591 0.02739
Cl9 -0.02092 -0.03197 -0.00410
Cl10 0.01129 -0.02593 -0.00475
Cl11 -0.01504 -0.02332 0.00564
Cl12 0.00817 0.00894 0.01351
Cl13 -0.00131 -0.00755 0.01282
Cl14 0.03502 -0.03195 0.03388
Cl15 -0.02450 -0.06946 -0.08826
Cl16 0.00800 0.03215 0.00586
Cl17 -0.11277 -0.09157 -0.08038
Cl18 0.02756 -0.04492 -0.02239
Cu1 0.00359 -0.01720 -0.02504
Zn1 0.02675 -0.04531 0.08991
Zn2 -0.00565 0.05191 0.10037
Zn3 -0.00922 0.00154 -0.01187
Se1 0.01428 0.01270 -0.00466
Se2 -0.01185 0.08286 -0.05371
Se3 -0.02691 0.19971 0.02491

strain yz -2%
stress -0.0187 -0.0338 -0.0374 -0.4825 0.0578 -0.0284
ε∞ 2.880806 2.902188 2.883714 -0.019373 0.020822 -0.065394
Na1 0.01369 0.00303 -0.03014
Na2 -0.00909 0.00306 0.03808
Na3 0.00742 -0.00244 0.00217
Na4 0.00008 -0.02145 0.01110
Na5 -0.01361 -0.01214 0.00520
Si1 0.01016 0.15527 0.26185
Si2 -0.13654 0.15068 -0.22705
Si3 0.04370 -0.08119 -0.23202
Cl1 0.05046 -0.16991 0.23430
Cl2 0.02175 -0.17240 -0.24496
Cl3 -0.09366 0.07485 -0.07384
Cl4 0.05483 0.04127 -0.03684
Cl5 -0.04033 -0.02345 0.01462
Cl6 -0.08796 0.13906 0.21133
Cl7 0.06900 -0.06965 0.08223
Cl8 0.00668 -0.01681 -0.02602
Cl9 0.02188 0.03316 0.00321
Cl10 -0.01238 0.02507 0.00392
Cl11 0.01562 0.01913 -0.00710
Cl12 -0.00888 -0.00960 -0.01404
Cl13 0.00237 0.00889 -0.01087
Cl14 -0.03444 0.02780 -0.03403
Cl15 0.02770 0.07167 0.09539
Cl16 -0.00853 -0.03322 -0.00950
Cl17 0.11597 0.09780 0.08293
Cl18 -0.02783 0.04705 0.02334
Cu1 -0.00611 0.01542 0.02708
Zn1 -0.02632 0.04154 -0.08390
Zn2 0.00074 -0.05364 -0.10421
Zn3 0.00978 0.00040 0.01348
Se1 -0.00900 -0.00969 0.00011
Se2 0.01430 -0.07727 0.05349
Se3 0.02852 -0.20230 -0.02931

strain xz +2%
stress 0.0049 0.0164 -0.0146 -0.0599 0.6395 0.0000
ε∞ 2.881512 2.903365 2.882139 -0.011822 0.027163 -0.066317
Na1 -0.02166 -0.00653 0.00966
Na2 -0.01862 0.00481 0.01663
Na3 -0.00250 -0.00646 0.00488
Na4 0.00599 0.00348 -0.01106
Na5 0.00738 0.00971 -0.00614
Si1 0.33524 -0.01046 0.06479
Si2 0.27965 0.11913 -0.07849
Si3 -0.13927 -0.02585 -0.23057
Cl1 0.07182 -0.05020 0.07926
Cl2 0.06821 -0.01950 -0.03718
Cl3 -0.21957 0.08387 -0.20171
Cl4 -0.20438 -0.06017 0.15273
Cl5 0.09432 0.02986 -0.07726
Cl6 -0.10370 0.08185 0.12065
Cl7 0.15642 -0.06457 0.20216
Cl8 0.00414 -0.01018 -0.03612
Cl9 -0.03199 -0.02131 -0.04756
Cl10 -0.10775 0.00798 0.12219
Cl11 -0.01538 -0.01747 0.02156
Cl12 0.00900 0.00439 0.02882
Cl13 0.08986 -0.00092 -0.08998
Cl14 0.00852 0.04086 -0.00358
Cl15 -0.02104 -0.02405 -0.06359
Cl16 -0.04774 0.01064 -0.05230
Cl17 -0.16325 -0.10434 -0.13993
Cl18 -0.22085 0.03122 0.18827
Cu1 -0.00356 0.01396 0.12316
Zn1 0.09657 0.02966 -0.08944
Zn2 -0.00576 -0.02207 0.09803
Zn3 -0.00306 -0.00749 0.13919
Se1 0.03231 0.00720 -0.07059
Se2 0.00131 -0.00005 -0.16298
Se3 0.06928 -0.02704 0.02647

strain xz -2%
stress -0.0444 -0.0286 -0.0307 0.0567 -0.6390 -0.0020
ε∞ 2.879012 2.901124 2.881067 -0.008737 0.011750 -0.063206
Na1 0.02146 0.00645 -0.00969
Na2 0.01849 -0.00352 -0.01303
Na3 0.00334 0.00617 -0.00378
Na4 -0.00485 -0.00238 0.00969
Na5 -0.00731 -0.01060 0.00347
Si1 -0.33888 0.02449 -0.08877
Si2 -0.27202 -0.13577 0.05670
Si3 0.15461 0.01054 0.23960
Cl1 -0.07275 0.05225 -0.08357
Cl2 -0.06834 0.01998 0.03450
Cl3 0.23823 -0.09296 0.21528
Cl4 0.18845 0.05503 -0.14405
Cl5 -0.09060 -0.03147 0.07639
Cl6 0.09837 -0.07633 -0.11112
Cl7 -0.17158 0.07520 -0.21750
Cl8 -0.00230 0.01059 0.03753
Cl9 0.03866 0.02342 0.05006
Cl10 0.09683 -0.00804 -0.11003
Cl11 0.01637 0.01654 -0.02074
Cl12 -0.01059 -0.00509 -0.02972
Cl13 -0.08248 0.00067 0.07853
Cl14 -0.01062 -0.04019 0.00312
Cl15 0.02279 0.02485 0.06595
Cl16 0.05131 -0.01160 0.05747
Cl17 0.17548 0.11221 0.15139
Cl18 0.20047 -0.02604 -0.17136
Cu1 -0.00674 -0.01210 -0.12143
Zn1 -0.09197 -0.03367 0.07445
Zn2 0.00359 0.01939 -0.09539
Zn3 -0.01316 0.00906 -0.13778
Se1 -0.02893 -0.00300 0.06514
Se2 0.01394 -0.00134 0.16467
Se3 -0.06929 0.02727 -0.02602

strain xy +2%
stress 0.1330 -0.1497 -0.0595 0.0286 -0.0011 0.4559
ε∞ 2.877931 2.900906 2.880614 -0.009544 0.018331 -0.056096
Na1 0.00595 0.00145 -0.00740
Na2 -0.00171 -0.01491 0.00425
Na3 -0.00760 0.01532 -0.00981
Na4 0.01030 -0.00001 -0.00166
Na5 0.00385 0.02340 0.01813
Si1 -0.20595 0.03303 -0.01750
Si2 0.13177 0.10694 0.13749
Si3 0.22135 -0.01186 -0.03802
Cl1 -0.01067 0.05134 -0.05582
Cl2 0.02803 -0.01483 -0.01549
Cl3 0.12730 -0.08914 0.10044
Cl4 0.11940 0.08747 -0.06109
Cl5 -0.17602 -0.13265 0.03366
Cl6 -0.04353 0.07662 0.08553
Cl7 -0.06893 0.06922 -0.06888
Cl8 0.03037 -0.04819 -0.01098
Cl9 -0.08069 -0.02306 -0.02297
Cl10 0.00576 0.01648 0.00737
Cl11 -0.08870 0.08584 -0.01675
Cl12 0.11086 0.10762 0.00585
Cl13 0.02864 -0.03614 0.00425
Cl14 0.05447 -0.08978 0.03346
Cl15 0.00388 -0.01046 -0.01798
Cl16 -0.01836 0.00012 0.01152
Cl17 -0.15865 -0.11409 -0.11011
Cl18 -0.02639 0.04107 0.02119
Cu1 0.01528 -0.00120 0.00575
Zn1 0.02799 0.05080 0.03044
Zn2 -0.01994 0.10160 -0.01788
Zn3 -0.03702 -0.13299 -0.00697
Se1 0.01025 0.00621 0.00722
Se2 -0.04853 -0.06532 -0.00951
Se3 0.05727 -0.08991 -0.01776

strain xy -2%
stress -0.1542 0.1266 0.0499 -0.0323 -0.0031 -0.4612
ε∞ 2.882726 2.903869 2.882387 -0.011014 0.020456 -0.073464
Na1 -0.00312 -0.00087 0.00853
Na2 0.00282 0.01434 -0.00342
Na3 0.00501 -0.01504 0.00886
Na4 -0.01063 -0.00075 0.00110
Na5 -0.00504 -0.02441 -0.02013
Si1 0.20630 -0.03031 0.00839
Si2 -0.14253 -0.11399 -0.14622
Si3 -0.22940 0.00467 0.04152
Cl1 0.01274 -0.05072 0.05642
Cl2 -0.02835 0.01563 0.01783
Cl3 -0.12419 0.08821 -0.09614
Cl4 -0.12349 -0.08895 0.06510
Cl5 0.18586 0.13516 -0.03656
Cl6 0.04366 -0.07629 -0.08224
Cl7 0.06775 -0.06676 0.06534
Cl8 -0.03092 0.04558 0.01072
Cl9 0.08457 0.02868 0.02739
Cl10 -0.00705 -0.01568 -0.00725
Cl11 0.08779 -0.07627 0.01627
Cl12 -0.12464 -0.11945 -0.00712
Cl13 -0.02725 0.03391 -0.00387
Cl14 -0.05215 0.08058 -0.03236
Cl15 -0.00713 0.00765 0.01880
Cl16 0.01530 0.00055 -0.01473
Cl17 0.16826 0.12025 0.11821
Cl18 0.02778 -0.03772 -0.01953
Cu1 -0.01701 0.00126 -0.00374
Zn1 -0.03378 -0.05150 -0.03463
Zn2 0.01863 -0.09127 0.01428
Zn3 0.05443 0.13688 0.00932
Se1 -0.01085 -0.00766 -0.00616
Se2 0.05118 0.06546 0.00833
Se3 -0.05456 0.08880 0.01764
```

For the strain xx, ε∞ xx has the slope (2.874289 − 2.885974)/0.02 = -0.5842. The slope of the inverse is −ε∞⁻¹ (slope) ε∞⁻¹. Here and for the indices, ε∞ is the unstrained one of the permittivity's run, from a mesh of 3×2×2, whose xx, yy, zz, yz, xz and xy are 2.8876, 2.9085, 2.8828, -0.0108, 0.0194, -0.0666. With the light's pairs xx, yy, zz, yz, xz and xy as rows and the strains as columns, and averaged over the symmetry, p with the atoms held is:

```
 0.070   0.127   0.150   0.003  -0.006   0.012
 0.147   0.058   0.143  -0.002  -0.006   0.006
 0.152   0.138   0.063   0.012  -0.003   0.005
 0.008   0.003   0.010  -0.054   0.008  -0.004
-0.003  -0.005   0.007   0.007  -0.046   0.006
 0.007   0.012   0.012  -0.003   0.009  -0.051
```

The strain's forces shift the atoms by the inverse of the force constants times those forces, and the Raman tensors turn the shifts into a further change of ε∞, 4π/V times their product. That adds:

```
 0.196   0.139   0.109   0.001  -0.003   0.003
 0.105   0.232   0.115  -0.008   0.000  -0.025
 0.118   0.109   0.191   0.007   0.004  -0.002
 0.006   0.012   0.016   0.050  -0.007   0.000
-0.002   0.005  -0.008  -0.003   0.043   0.004
 0.015  -0.015   0.000   0.002   0.000   0.050
```

So the whole tensor is:

```
 0.266   0.265   0.259   0.004  -0.010   0.015
 0.253   0.290   0.259  -0.010  -0.007  -0.019
 0.270   0.247   0.254   0.019   0.001   0.003
 0.014   0.015   0.026  -0.004   0.001  -0.004
-0.004   0.000   0.000   0.004  -0.003   0.010
 0.022  -0.003   0.012  -0.001   0.008  -0.001
```

The strain xx was repeated from a mesh of 4×3×2, which returned these values of ε∞ for its two senses:

```
2.880357 2.895767 2.869803 -0.011373 0.019713 -0.066635
2.892448 2.920720 2.895114 -0.010230 0.019537 -0.066311
```

Its largest entry is p₂₂ = 0.290. The tests of the frequencies move the ions' part by up to 0.0018, and the Raman tensors' error by up to 0.0024. That repeat moves its column by up to 0.0024. In quadrature, and rounded up, that is ±0.004. The cutoff and the size of the strains weren't tested.

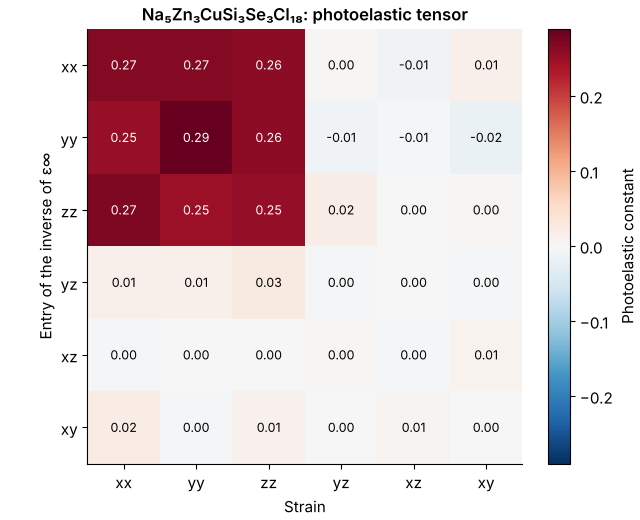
The photoelastic constants of polymorph F1 of Na5Zn3CuSi3Se3Cl18, with the atoms free: the change of each entry of the inverse of ε∞ for each strain.

The same stresses and forces give the elastic constants in GPa, with the atoms free:

```
23.6   9.4   8.8   0.1   1.6   1.4
 9.4  19.1  12.0  -0.5  -0.8  -1.1
 8.8  12.0  20.2  -0.3   2.1  -0.1
 0.1  -0.5  -0.3   4.9  -0.5   0.6
 1.6  -0.8   2.1  -0.5   6.4   0.8
 1.4  -1.1  -0.1   0.6   0.8   7.1
```

Their inverse gives the strains for a pressure of 1 GPa as -2.3864, -2.3794, -2.6238, -0.2142, 1.1583, -0.0457%. Through p, ε∞ then changes by 0.16322, 0.16687 and 0.15799 along x, y and z, and over 2n that is 0.04802, 0.04892 and 0.04653 in the index for each GPa.

Sound bends light in proportion to n⁶p²/ρv³. The density ρ is 2648 kg/m³, and the speed v of a compression along each axis, taken as √(C/ρ) with that axis's own constant, is 2987, 2687 and 2762 m/s. With the light's polarisation as rows and the sound's direction as columns, the figures in 10⁻¹⁵ s³/kg are:

```
24.14  33.01  29.01
22.23  40.26  29.50
24.83  28.46  27.69
```

That leaves out the coupling to shear waves along an axis of low symmetry.

The error bars are numerical, and rounded up. They leave out the functional's own error, which is usually the larger, and all effects of temperature.

These are this log's own runs. The modes and the unstrained crystal's tensors are from those of the earlier logs, whose wall times name their builds.

```
Our DFT code, r²SCAN+rVV10, the stress and forces of a strained cell: 33 atoms (P1 at rest), 4×3×2 k-points, 500 eV, 14 s (median of 12 runs) on one NVIDIA H100 GPU
Our DFT code, r²SCAN, ε∞ of a strained cell: 33 atoms (P1 at rest), 3×2×2 k-points, 500 eV, 53 s (median of 12 runs) on one NVIDIA H100 GPU; the unmoved cell's ε∞ took 5 s, but in a newer build
Our DFT code, r²SCAN, ε∞ of a strained cell, from a finer mesh: 33 atoms (P1 at rest), 4×3×2 k-points, 500 eV, 95 s (median of 2 runs) on one NVIDIA H100 GPU
```
